# Phonon polaritons: Si3Sn2Se9O, polymorph F2

The nominal charges in Si3Sn2Se9O are Si +4, Sn +4, Se -2 and O -2.

The state of this polymorph that was run is F2-1.

The modes are from r²SCAN+rVV10, and the response to a field from r²SCAN, in our DFT code.

Light and a polar vibration of the same frequency mix into a phonon polariton. Its wave vector is k = 2πν√ε(ν), where ε(ν) is ε∞ plus each mode's S/(ν₀² − ν²). The strengths S follow from the Born charges and the modes, and are printed in the log of the infrared spectrum.

With ε∞ of 6.130, 6.212 and 6.221 along x, y and z, and without damping, these give the following. A dash marks a negative permittivity, at which no wave travels. Only the diagonal is used, which is approximate in a crystal of this low symmetry.

| cm⁻¹ | ε xx | ε yy | ε zz | k/2π along x, y, z's fields (cm⁻¹) |
| --- | --- | --- | --- | --- |
| 15.4 | 8.52 | 9.98 | 8.71 | 45 49 45 |
| 30.4 | 8.73 | 10.21 | 8.93 | 90 97 91 |
| 45.4 | 9.45 | 10.78 | 11.83 | 140 149 156 |
| 60.4 | 7.52 | 11.62 | 7.78 | 166 206 168 |
| 75.4 | 8.97 | 16.74 | 5.73 | 226 309 180 |
| 90.4 | 8.00 | 21.32 | 7.93 | 256 417 255 |
| 105.4 | 9.33 | -5.68 | 8.50 | 322 – 307 |
| 120.4 | 5.51 | 5.15 | 4.39 | 283 273 252 |
| 135.4 | 7.11 | 7.73 | 7.12 | 361 376 361 |
| 150.4 | 7.85 | 6.16 | 7.85 | 421 373 421 |
| 165.4 | 7.72 | 7.68 | 8.06 | 460 458 469 |
| 180.4 | 8.75 | 8.33 | 8.20 | 534 521 517 |
| 195.4 | 8.97 | 9.58 | 8.91 | 585 605 583 |
| 210.4 | 7.13 | 13.34 | 7.36 | 562 768 571 |
| 225.4 | 8.19 | 7.86 | 9.74 | 645 632 703 |
| 240.4 | 4.63 | 5.42 | 28.02 | 517 560 1272 |
| 255.4 | 4.97 | 2.13 | 3.94 | 569 373 507 |
| 270.4 | 4.66 | 5.96 | 4.76 | 584 660 590 |
| 285.4 | 5.89 | 6.83 | 5.98 | 693 746 698 |
| 300.4 | 6.47 | 7.49 | 6.57 | 764 822 770 |
| 315.4 | 6.90 | 8.29 | 7.01 | 829 908 835 |
| 330.4 | 7.31 | 7.60 | 7.43 | 893 911 900 |
| 345.4 | 7.79 | 12.05 | 7.94 | 964 1199 973 |
| 360.4 | 8.64 | -9.12 | 8.21 | 1059 – 1033 |
| 375.4 | 15.88 | 8.80 | 12.50 | 1496 1114 1327 |
| 390.4 | 9.58 | 88.17 | 10.27 | 1208 3666 1251 |
| 405.4 | 14.21 | 2.28 | 30.68 | 1528 612 2245 |
| 420.4 | 3.08 | -5.28 | 15.47 | 738 – 1654 |
| 435.4 | -24.16 | 3.28 | 58.57 | – 788 3332 |
| 450.4 | -0.61 | 4.81 | -25.61 | – 988 – |
| 465.4 | -1.40 | 9.36 | -7.16 | – 1424 – |
| 480.4 | 2.52 | 4.16 | 2.50 | 762 980 759 |
| 495.4 | 3.58 | 4.67 | 3.68 | 938 1070 950 |
| 510.4 | 4.15 | 4.94 | 4.25 | 1040 1134 1052 |
| 525.4 | 4.51 | 5.12 | 4.62 | 1116 1189 1129 |
| 540.4 | 4.77 | 5.27 | 4.87 | 1181 1240 1193 |
| 555.4 | 4.97 | 5.38 | 5.06 | 1238 1288 1250 |
| 570.4 | 5.12 | 5.48 | 5.21 | 1290 1335 1302 |
| 585.4 | 5.24 | 5.56 | 5.33 | 1340 1380 1352 |
| 600.4 | 5.34 | 5.63 | 5.43 | 1388 1424 1400 |
| 615.4 | 5.43 | 5.69 | 5.52 | 1434 1468 1446 |
| 630.4 | 5.50 | 5.74 | 5.59 | 1479 1511 1491 |
| 645.4 | 5.57 | 5.79 | 5.66 | 1523 1553 1536 |
| 660.4 | 5.63 | 5.84 | 5.72 | 1567 1596 1580 |
| 675.4 | 5.69 | 5.89 | 5.78 | 1612 1639 1624 |
| 690.4 | 5.76 | 5.96 | 5.85 | 1657 1686 1670 |
| 705.4 | 5.90 | 5.76 | 5.98 | 1713 1692 1726 |
| 720.4 | 5.37 | 5.93 | 5.45 | 1669 1755 1681 |
| 735.4 | 5.72 | 5.98 | 5.80 | 1759 1799 1772 |
| 750.4 | 5.79 | 6.02 | 5.87 | 1806 1841 1819 |
| 765.4 | 5.84 | 6.05 | 5.92 | 1850 1883 1862 |
| 780.4 | 5.88 | 6.08 | 5.96 | 1892 1925 1905 |
| 795.4 | 5.91 | 6.12 | 5.99 | 1934 1967 1947 |
| 810.4 | 5.95 | 6.15 | 6.02 | 1976 2010 1989 |
| 825.4 | 5.98 | 6.18 | 6.05 | 2018 2052 2031 |
| 840.4 | 6.01 | 6.22 | 6.08 | 2061 2096 2073 |
| 855.4 | 6.05 | 6.26 | 6.12 | 2104 2140 2115 |
| 870.4 | 6.08 | 6.31 | 6.15 | 2147 2186 2158 |
| 885.4 | 6.13 | 6.36 | 6.19 | 2192 2233 2202 |
| 900.4 | 6.18 | 6.42 | 6.23 | 2238 2282 2247 |
| 915.4 | 6.24 | 6.51 | 6.27 | 2286 2335 2293 |
| 930.4 | 6.31 | 6.62 | 6.33 | 2338 2393 2342 |
| 945.4 | 6.42 | 6.78 | 6.41 | 2396 2462 2394 |
| 960.4 | 6.59 | 7.05 | 6.52 | 2465 2549 2453 |
| 975.4 | 6.89 | 7.57 | 6.70 | 2561 2684 2524 |
| 990.4 | 7.66 | 9.16 | 7.03 | 2741 2998 2626 |
| 1005.4 | 14.16 | -108.67 | 8.07 | 3784 – 2856 |
| 1020.4 | 3.58 | 3.09 | 17.25 | 1932 1792 4238 |
| 1035.4 | 4.61 | 4.55 | 3.46 | 2223 2210 1926 |
| 1050.4 | 5.13 | 5.06 | 4.88 | 2378 2362 2320 |
| 1065.4 | 5.36 | 5.31 | 5.30 | 2467 2456 2452 |
| 1080.4 | 5.49 | 5.47 | 5.50 | 2533 2527 2534 |
| 1095.4 | 5.58 | 5.59 | 5.62 | 2588 2590 2597 |
| 1110.4 | 5.65 | 5.64 | 5.70 | 2639 2636 2652 |
| 1125.4 | 5.70 | 5.70 | 5.76 | 2686 2687 2701 |
| 1140.4 | 5.73 | 5.75 | 5.81 | 2731 2734 2748 |
| 1155.4 | 5.76 | 5.79 | 5.84 | 2774 2780 2793 |
| 1170.4 | 5.79 | 5.82 | 5.87 | 2816 2823 2836 |
| 1185.4 | 5.81 | 5.85 | 5.90 | 2858 2866 2878 |
| 1200.4 | 5.83 | 5.87 | 5.92 | 2899 2908 2920 |
| 1215.4 | 5.85 | 5.89 | 5.93 | 2939 2949 2961 |
| 1230.4 | 5.86 | 5.91 | 5.95 | 2979 2990 3001 |
| 1245.4 | 5.88 | 5.92 | 5.96 | 3019 3031 3041 |
| 1260.4 | 5.89 | 5.94 | 5.98 | 3058 3071 3081 |
| 1275.4 | 5.90 | 5.95 | 5.99 | 3097 3111 3121 |
| 1290.4 | 5.91 | 5.96 | 6.00 | 3136 3151 3160 |
| 1305.4 | 5.92 | 5.97 | 6.01 | 3175 3190 3199 |
| 1320.4 | 5.92 | 5.98 | 6.01 | 3214 3229 3238 |
| 1335.4 | 5.93 | 5.99 | 6.02 | 3253 3268 3277 |
| 1350.4 | 5.94 | 6.00 | 6.03 | 3291 3308 3316 |
| 1365.4 | 5.95 | 6.01 | 6.04 | 3329 3346 3355 |

Where some of the whole tensor's principal values are negative and others positive the crystal is hyperbolic, and guides light on cones. These are the ranges over which the number of negative values stays the same, leaving out those narrower than 3 cm⁻¹:

| From (cm⁻¹) | To (cm⁻¹) | Signs |
| --- | --- | --- |
| 102 | 106 | one principal value negative |
| 358 | 362 | one principal value negative |
| 391 | 395 | one principal value negative |
| 398 | 403 | one principal value negative |
| 407 | 410 | one principal value negative |
| 439 | 442 | two negative |
| 450 | 454 | one principal value negative |
| 456 | 464 | one principal value negative |
| 1005 | 1009 | one principal value negative |
| 1023 | 1028 | one principal value negative |

A flat face binds a surface polariton near where ε rises through −1, and a small sphere resonates where it rises through −2. Taking each axis as if it were isotropic, and leaving out crossings that lie within 1 cm⁻¹ of a mode with strength along that axis:

| Axis | ε = −1 (cm⁻¹) | ε = −2 (cm⁻¹) |
| --- | --- | --- |
| x | 237, 419, 442, 447, 462, 466, 1014 | 236, 419, 442, 447, 461, 465, 1013 |
| y | 107, 218, 231, 363, 389, 395, 402, 413, 422, 468, 1011 | 107, 218, 231, 362, 389, 394, 401, 413, 422, 1011 |
| z | 249, 251, 410, 423, 444, 453, 468, 1028 | 249, 410, 423, 444, 452, 467, 1027 |

With a break of under 0.5 cm⁻¹ taken as none, the widest band in which ε is under −1 is 434.0–442.3 cm⁻¹ along x, 1005.0–1011.5 cm⁻¹ along y and 436.4–444.4 cm⁻¹ along z. Such a band can end within 1 cm⁻¹ of a mode, and so at a crossing that the table leaves out.

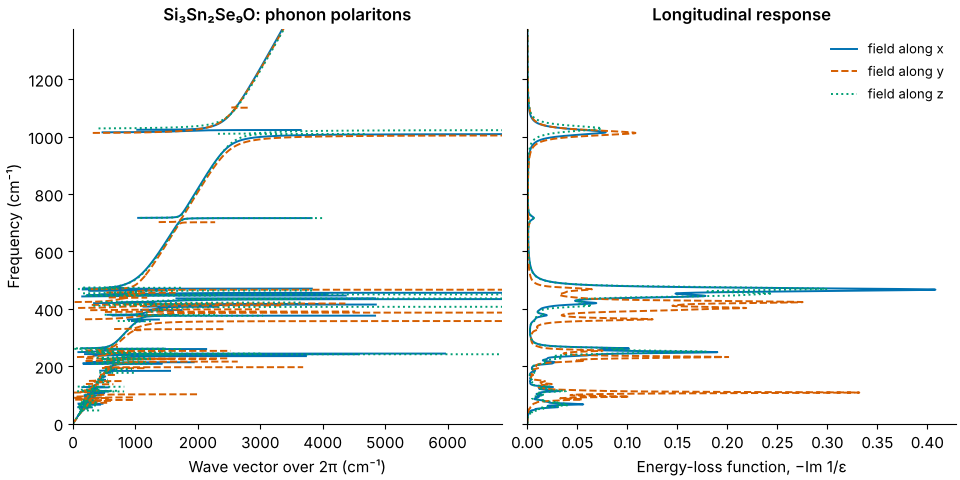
Left: the dispersion of light in polymorph F2 of Si3Sn2Se9O, without damping, for a field along each Cartesian axis. No wave travels where a curve is missing. Right: the energy-loss function with the assumed widths, which peaks at the longitudinal frequencies.

The widest ranges over which it is hyperbolic without a break, on a grid with steps of 0.23 cm⁻¹, are 456–470, 1005–1015 and 242–249 cm⁻¹.
